# The orderings of TlAgAs3AuO9 on framework F2

The nominal charges in TlAgAs3AuO9 are Tl +1, Ag +1, As +5, Au +1 and O -2. This lists ways in which its elements can be arranged on one framework, each relaxed, atoms and cell together. These energies come from a learned interatomic potential, not from DFT, and are for static structures at zero pressure.

Framework F2 was taken from state S34. In its cell of 60 atoms, Ag, Au and Tl share sites, which gives 34650 arrangements. With the shared sites taken as alike it has space group P1, and 1 symmetry operations map the cell on itself. 799 distinct ones were relaxed. A lattice cluster expansion proposed most of them, by importance sampling, but every energy is the potential's own. In 640 the atoms left the framework as they relaxed.

The mean cell, in Å and degrees: a 8.418, b 8.433, c 14.744, α 90.4, β 106.4, γ 120.0
Its other atoms, in fractional coordinates:
As 0.129 0.227 0.276
As 0.127 0.896 0.274
As 0.789 0.556 0.275
As 0.792 0.225 0.276
As 0.462 0.894 0.274
As 0.458 0.556 0.275
As 0.760 0.047 0.723
As 0.755 0.709 0.723
As 0.426 0.379 0.722
As 0.424 0.048 0.723
As 0.088 0.710 0.724
As 0.087 0.376 0.722
O 0.947 0.273 0.203
O 0.998 0.994 0.200
O 0.633 0.123 0.347
O 0.967 0.167 0.349
O 0.279 0.328 0.199
O 0.592 0.792 0.349
O 0.615 0.610 0.201
O 0.670 0.329 0.201
O 0.302 0.456 0.348
O 0.634 0.503 0.347
O 0.949 0.664 0.204
O 0.255 0.123 0.347
O 0.280 0.939 0.201
O 0.339 0.665 0.202
O 0.966 0.792 0.349
O 0.302 0.837 0.349
O 0.617 0.994 0.200
O 0.921 0.457 0.350
O 0.500 0.939 0.648
O 0.792 0.894 0.649
O 0.676 0.144 0.796
O 0.012 0.199 0.797
O 0.834 0.225 0.650
O 0.728 0.865 0.795
O 0.166 0.269 0.649
O 0.456 0.226 0.650
O 0.342 0.479 0.794
O 0.678 0.533 0.799
O 0.503 0.558 0.649
O 0.397 0.200 0.797
O 0.835 0.606 0.651
O 0.117 0.558 0.648
O 0.011 0.813 0.798
O 0.342 0.865 0.794
O 0.164 0.895 0.649
O 0.065 0.532 0.797
The shared sites:
1 0.340 0.170 0.101
2 0.048 0.845 0.499
3 0.008 0.514 0.107
4 0.068 0.191 0.499
5 0.672 0.828 0.098
6 0.696 0.824 0.499
7 0.627 0.330 0.502
8 0.872 0.438 0.895
9 0.165 0.550 0.499
10 0.536 0.761 0.903
11 0.418 0.921 0.499
12 0.208 0.102 0.898

Each line gives the elements on the shared sites in that order, the space group before relaxing if it isn't P1, the number of arrangements that symmetry makes the same as this one, the relaxed volume in Å³/atom, and the energy in meV per atom above the lowest state of TlAgAs3AuO9 that the search found. These are the 100 lowest of the 799, in no order.

Tl Au Tl Au Au Ag Tl Ag Ag Tl Au Ag, ×1, 13.96, +12.2
Tl Au Ag Au Ag Ag Tl Tl Au Tl Au Ag, ×1, 14.00, +5.0
Ag Au Au Ag Tl Au Tl Tl Au Ag Ag Tl, ×1, 13.96, +12.1, left the framework
Ag Ag Tl Au Ag Au Tl Ag Au Tl Au Tl, ×1, 13.99, +2.6
Ag Au Tl Au Tl Ag Tl Au Au Ag Ag Tl, ×1, 13.95, +12.9, left the framework
Tl Ag Tl Au Ag Au Tl Ag Au Tl Au Ag, ×1, 13.99, +3.4
Tl Au Ag Au Ag Au Tl Tl Ag Tl Au Ag, ×1, 13.96, +3.6
Tl Au Tl Au Ag Au Au Ag Ag Tl Ag Tl, ×1, 13.07, +9.9, left the framework
Ag Au Tl Au Tl Au Au Ag Tl Ag Ag Tl, ×1, 13.90, +0.5, left the framework
Tl Au Tl Au Tl Au Au Ag Tl Ag Ag Ag, ×1, 13.92, +3.7, left the framework
Ag Au Ag Au Ag Au Au Tl Tl Tl Ag Tl, ×1, 13.92, +3.7, left the framework
Tl Au Ag Au Tl Au Au Tl Ag Ag Ag Tl, ×1, 13.17, +7.8, left the framework
Ag Au Au Au Tl Ag Au Tl Tl Ag Ag Tl, ×1, 13.88, +10.6, left the framework
Tl Ag Ag Au Tl Au Tl Tl Au Ag Au Ag, ×1, 13.99, +3.3
Ag Ag Ag Au Tl Au Tl Tl Au Ag Au Tl, ×1, 13.99, +2.4
Au Au Ag Au Tl Au Ag Tl Tl Ag Ag Tl, ×1, 13.86, +9.1, left the framework
Tl Au Tl Au Au Ag Au Ag Tl Tl Ag Ag, ×1, 13.89, +9.8, left the framework
Ag Au Tl Au Au Ag Au Ag Tl Tl Ag Tl, ×1, 13.87, +11.1, left the framework
Ag Au Tl Au Tl Ag Tl Ag Au Ag Au Tl, ×1, 14.00, +3.5
Ag Ag Ag Au Tl Au Tl Tl Au Au Ag Tl, ×1, 14.00, +11.3
Au Ag Ag Au Tl Au Au Tl Tl Ag Ag Tl, ×1, 13.88, +10.3, left the framework
Ag Au Ag Au Tl Tl Au Tl Au Ag Ag Tl, ×1, 13.97, +12.0, left the framework
Tl Au Ag Ag Tl Au Tl Tl Ag Au Au Ag, ×1, 13.96, +13.2
Au Ag Tl Au Tl Au Au Ag Tl Ag Ag Tl, ×1, 13.88, +10.0, left the framework
Ag Au Au Au Tl Au Ag Tl Tl Ag Ag Tl, ×1, 13.88, +9.2, left the framework
Ag Au Ag Au Tl Ag Tl Tl Au Ag Au Tl, ×1, 14.00, +3.8
Tl Au Ag Au Tl Ag Tl Tl Au Ag Au Ag, ×1, 14.00, +4.6
Ag Ag Au Au Tl Au Au Tl Tl Ag Ag Tl, ×1, 13.88, +10.6, left the framework
Ag Au Ag Au Tl Au Tl Tl Ag Au Ag Tl, ×1, 13.89, +10.0
Ag Au Ag Au Tl Ag Tl Tl Au Au Ag Tl, ×1, 13.97, +11.4, left the framework
Tl Ag Tl Au Tl Au Tl Ag Au Ag Au Ag, ×1, 14.01, +6.0
Tl Au Ag Au Tl Au Tl Tl Ag Ag Au Ag, ×1, 13.97, +2.8
Ag Au Ag Au Tl Au Tl Tl Ag Ag Au Tl, ×1, 13.96, +2.1
Ag Au Tl Au Ag Au Au Ag Tl Tl Ag Tl, ×1, 13.89, +1.0, left the framework
Tl Au Au Au Ag Ag Tl Tl Ag Tl Au Ag, ×1, 13.97, +13.1
Au Au Ag Au Tl Ag Au Tl Tl Ag Ag Tl, ×1, 13.88, +10.3, left the framework
Ag Au Ag Ag Tl Ag Tl Tl Au Au Au Tl, ×1, 14.00, +12.6
Tl Au Tl Au Ag Au Au Ag Tl Tl Ag Ag, ×1, 13.89, +1.1, left the framework
Tl Au Ag Au Tl Au Au Tl Tl Ag Ag Ag, ×1, 13.90, 0.0, left the framework
Ag Au Ag Au Tl Au Au Tl Tl Ag Ag Tl, ×1, 13.90, 0.0, left the framework
Tl Au Tl Au Ag Au Tl Ag Ag Tl Au Ag, ×1, 13.96, +3.8
Tl Ag Ag Au Ag Au Tl Tl Au Tl Au Ag, ×1, 13.99, +3.8
Tl Au Tl Au Ag Ag Tl Ag Au Tl Au Ag, ×1, 13.99, +4.7
Ag Au Ag Ag Tl Au Au Tl Tl Au Ag Tl, ×1, 13.93, +8.9, left the framework
Tl Ag Tl Au Au Ag Tl Ag Au Tl Au Ag, ×1, 13.97, +12.8
Tl Ag Au Au Tl Au Tl Tl Ag Ag Au Ag, ×1, 13.97, +12.8
Tl Au Ag Au Ag Au Tl Tl Ag Tl Ag Au, ×1, 13.88, +12.0
Au Au Ag Ag Tl Au Tl Tl Au Ag Ag Tl, ×1, 13.97, +11.2, left the framework
Ag Au Tl Au Tl Au Au Ag Ag Ag Tl Tl, ×1, 13.92, +4.8, left the framework
Tl Au Ag Au Tl Ag Tl Tl Ag Ag Au Au, ×1, 13.95, +12.6
Ag Au Tl Au Tl Ag Au Au Tl Ag Ag Tl, ×1, 13.87, +10.7, left the framework
Ag Au Tl Ag Au Au Au Ag Tl Tl Ag Tl, ×1, 13.88, +11.5, left the framework
Ag Au Ag Au Tl Au Ag Tl Au Ag Tl Tl, ×1, 14.00, +12.1, left the framework
Ag Au Tl Au Tl Au Tl Ag Au Ag Ag Tl, ×1, 13.96, +2.2, left the framework
Tl Au Tl Au Tl Au Tl Ag Au Ag Ag Ag, ×1, 13.98, +6.0, left the framework
Tl Au Tl Au Ag Au Ag Ag Tl Tl Au Ag, ×1, 13.94, +13.1
Tl Au Tl Au Ag Au Au Tl Ag Tl Ag Ag, ×1, 13.41, +12.2, left the framework
Ag Au Tl Au Ag Au Ag Ag Tl Tl Au Tl, ×1, 13.95, +12.9
Ag Ag Ag Tl Tl Au Au Tl Au Ag Au Tl, ×1, 13.97, +12.5, left the framework
Au Ag Tl Au Ag Au Tl Ag Au Tl Ag Tl, ×1, 13.98, +12.6
Tl Ag Ag Au Tl Au Tl Tl Ag Au Au Ag, ×1, 13.97, +12.0, left the framework
Ag Au Au Ag Tl Au Au Tl Tl Ag Ag Tl, ×1, 13.91, +10.3, left the framework
Ag Au Au Au Tl Au Tl Tl Ag Ag Ag Tl, ×1, 13.89, +11.3
Tl Au Au Au Tl Au Tl Tl Ag Ag Ag Ag, ×1, 13.89, +11.2
Ag Ag Ag Au Tl Au Au Tl Tl Au Ag Tl, ×1, 13.91, +9.5, left the framework
Au Ag Ag Ag Tl Au Tl Tl Au Ag Au Tl, ×1, 13.99, +12.4
Tl Ag Ag Au Ag Au Tl Tl Ag Tl Au Au, ×1, 13.97, +12.6
Tl Au Tl Au Ag Au Ag Au Tl Tl Ag Ag, ×1, 13.85, +10.8, left the framework
Ag Au Ag Au Tl Au Ag Tl Tl Au Ag Tl, ×1, 13.88, +8.0, left the framework
Tl Au Tl Ag Ag Au Tl Ag Au Tl Ag Au, ×1, 13.95, +12.8, left the framework
Au Ag Ag Au Tl Au Tl Tl Au Ag Ag Tl, ×1, 13.98, +11.8
Ag Au Ag Au Tl Au Ag Tl Tl Ag Au Tl, ×1, 13.95, +12.4
Tl Au Ag Au Tl Au Ag Tl Tl Ag Au Ag, ×1, 13.95, +12.5
Tl Au Ag Au Ag Au Tl Tl Au Tl Ag Ag, ×1, 13.96, +3.6, left the framework
Ag Au Ag Au Ag Au Tl Tl Au Tl Ag Tl, ×1, 13.98, +6.0, left the framework
Tl Au Ag Ag Ag Au Tl Tl Au Tl Au Ag, ×1, 13.99, +5.0
Ag Au Au Au Tl Ag Tl Tl Au Ag Ag Tl, ×1, 13.95, +12.9, left the framework
Tl Au Tl Ag Ag Au Tl Ag Au Tl Au Ag, ×1, 13.99, +4.7
Ag Au Tl Au Ag Au Au Ag Ag Tl Tl Tl, ×1, 13.92, +6.0, left the framework
Ag Au Ag Au Tl Ag Au Tl Tl Au Ag Tl, ×1, 13.91, +9.5, left the framework
Tl Au Tl Au Ag Ag Au Au Tl Tl Ag Ag, ×1, 13.87, +11.1, left the framework
Ag Au Tl Ag Ag Au Tl Ag Au Tl Au Tl, ×1, 13.99, +4.0
Ag Au Tl Au Tl Au Ag Ag Au Tl Ag Tl, ×1, 13.24, +13.1, left the framework
Au Au Ag Au Tl Ag Tl Tl Au Ag Ag Tl, ×1, 13.95, +12.5, left the framework
Tl Au Tl Au Ag Au Tl Ag Au Tl Ag Ag, ×1, 13.96, +3.8, left the framework
Ag Au Ag Au Tl Au Au Tl Ag Tl Ag Tl, ×1, 13.14, +10.8, left the framework
Ag Au Tl Au Tl Au Au Tl Ag Ag Ag Tl, ×1, 13.18, +7.9, left the framework
Au Au Ag Au Tl Au Tl Tl Ag Ag Ag Tl, ×1, 13.88, +10.9
Tl Au Au Ag Ag Au Au Tl Tl Tl Ag Ag, ×1, 13.91, +10.4, left the framework
Au Au Ag Ag Tl Au Tl Tl Ag Ag Au Tl, ×1, 13.95, +12.5
Tl Ag Au Au Tl Au Tl Tl Au Ag Ag Ag, ×1, 13.96, +13.0
Ag Au Ag Ag Tl Au Tl Tl Au Au Ag Tl, ×1, 13.99, +10.2, left the framework
Au Au Ag Ag Tl Au Au Tl Tl Ag Ag Tl, ×1, 13.89, +10.8, left the framework
Tl Au Tl Au Ag Ag Tl Au Ag Tl Au Ag, ×1, 13.97, +13.1
Tl Au Ag Au Tl Ag Tl Tl Ag Au Au Ag, ×1, 13.97, +12.0
Tl Au Ag Au Tl Au Tl Tl Au Ag Ag Ag, ×1, 13.96, +2.8, left the framework
Ag Au Ag Au Tl Au Tl Tl Au Ag Ag Tl, ×1, 13.96, +2.1, left the framework
Ag Au Ag Ag Tl Au Tl Tl Au Ag Au Tl, ×1, 13.99, +3.8
Tl Au Ag Ag Tl Au Tl Tl Au Ag Au Ag, ×1, 14.00, +4.6
Ag Au Ag Au Tl Au Au Tl Ag Ag Tl Tl, ×1, 13.92, +4.2, left the framework

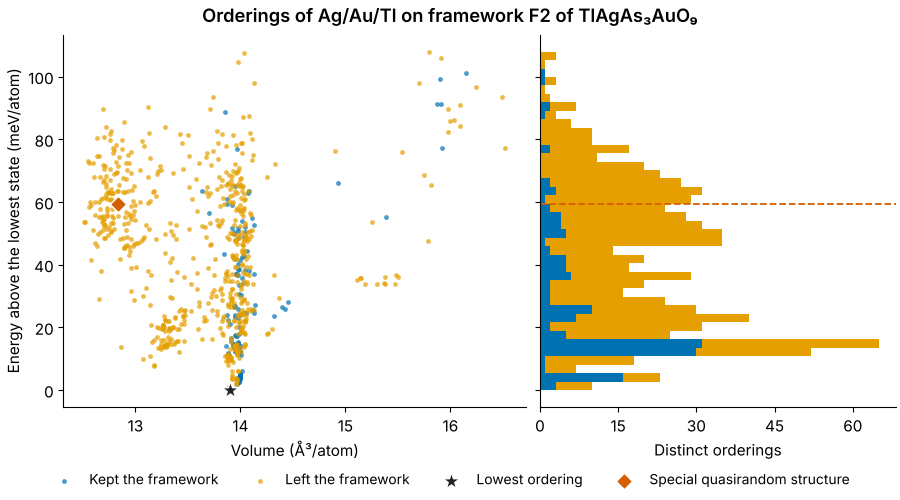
A sample of 799 orderings of Ag/Au/Tl in the 60-atom cell of framework F2, weighted towards low energies, lies from 0.0 to +108.0 meV/atom once relaxed. The special quasirandom structure lies at +59.3. In 640 the atoms left the framework.
